# Thermoelectric transport: YbVPSe2NO13, polymorph F3

The bands are VASP's, in r²SCAN, with a Hubbard U where the polymorph has one.

The nominal charges in YbVPSe2NO13 are Yb +3, V +5, P +5, Se +4, N +5 and O -2.

## Thermoelectric transport in YbVPSe2NO13 (F3)

The values are those of state F3-1, which stands for the polymorph. The bands, and any rates of scattering, are those of the calculation of the carriers.

### From the bands alone

The Seebeck coefficient S is the mean entropy that a carrier takes with it, over its charge. It depends on how the time between collisions changes with energy, and not on its size, so with few carriers, all of one kind, the bands nearly settle it. Rigid bands are filled to each doping. Two simple models show how much it hangs on the scattering: one time for all carriers, and a rate in proportion to the density of states, as sound waves give. σ/τ is the conductivity for each second of that one time. A mean S is tr(σS)/tr σ, in which each direction counts by its conductivity, so off-diagonal terms can put it outside the three entries shown. The second model's rate can turn the sign of S, which is that model's doing and no prediction. Where heat excites about as many carriers as the doping gives, electrons and holes cancel in S, which then hangs on the gap and on the ratio of their times.

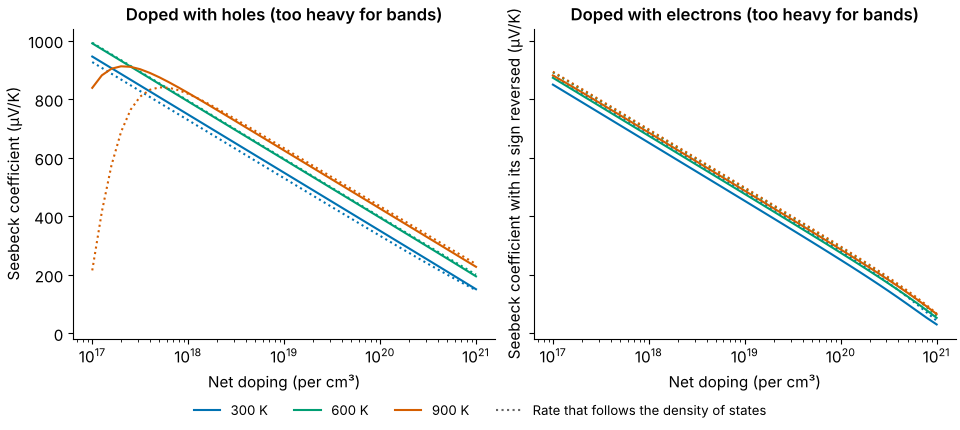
The Seebeck coefficient of YbVPSe2NO13 (F3) from its bands alone, for grains side by side. Solid lines give every carrier the same time between collisions, and dotted ones a rate of scattering in proportion to the density of states. Where the carriers are too heavy for bands, the values are only formal.

With holes, which are too heavy for band transport, so that these are formal values, BoltzTraP2's sums give the following, with S in μV/K:

| T (K) | Net doping per cm³ | Fermi level into the band (eV) | S xx | S yy | S zz | Mean S | Mean S in the second model | σ/τ (S/(m s)) |
| --- | --- | --- | --- | --- | --- | --- | --- | --- |
| 300 | 10¹⁷ | −0.241 | +950 | +937 | +953 | +946 | +927 | 1.35×10¹⁴ |
| 300 | 3×10¹⁷ | −0.213 | +855 | +843 | +858 | +851 | +832 | 4.06×10¹⁴ |
| 300 | 10¹⁸ | −0.181 | +752 | +739 | +754 | +747 | +728 | 1.35×10¹⁵ |
| 300 | 3×10¹⁸ | −0.153 | +657 | +644 | +660 | +653 | +634 | 4.06×10¹⁵ |
| 300 | 10¹⁹ | −0.122 | +553 | +540 | +556 | +549 | +530 | 1.35×10¹⁶ |
| 300 | 3×10¹⁹ | −0.093 | +459 | +446 | +461 | +454 | +436 | 4.04×10¹⁶ |
| 300 | 10²⁰ | −0.062 | +355 | +341 | +358 | +350 | +333 | 1.33×10¹⁷ |
| 300 | 3×10²⁰ | −0.032 | +260 | +245 | +263 | +256 | +242 | 3.84×10¹⁷ |
| 300 | 10²¹ | +0.006 | +157 | +135 | +161 | +151 | +148 | 1.13×10¹⁸ |
| 600 | 10¹⁷ | −0.525 | +1012 | +968 | +991 | +991 | +993 | 8.18×10¹³ |
| 600 | 3×10¹⁷ | −0.468 | +918 | +873 | +897 | +896 | +898 | 2.45×10¹⁴ |
| 600 | 10¹⁸ | −0.406 | +814 | +769 | +793 | +792 | +795 | 8.17×10¹⁴ |
| 600 | 3×10¹⁸ | −0.349 | +719 | +675 | +698 | +698 | +700 | 2.45×10¹⁵ |
| 600 | 10¹⁹ | −0.287 | +616 | +571 | +594 | +594 | +596 | 8.17×10¹⁵ |
| 600 | 3×10¹⁹ | −0.230 | +521 | +476 | +500 | +499 | +502 | 2.44×10¹⁶ |
| 600 | 10²⁰ | −0.167 | +417 | +372 | +396 | +395 | +398 | 8.09×10¹⁶ |
| 600 | 3×10²⁰ | −0.109 | +323 | +276 | +300 | +300 | +304 | 2.37×10¹⁷ |
| 600 | 10²¹ | −0.040 | +220 | +168 | +194 | +195 | +201 | 7.32×10¹⁷ |
| 900 | 10¹⁷ | −0.820 | +608 | +992 | +1009 | +839 | +215 | 6.62×10¹³ |
| 900 | 3×10¹⁷ | −0.735 | +899 | +898 | +915 | +905 | +801 | 1.83×10¹⁴ |
| 900 | 10¹⁸ | −0.642 | +851 | +795 | +811 | +821 | +818 | 6.05×10¹⁴ |
| 900 | 3×10¹⁸ | −0.557 | +762 | +700 | +717 | +728 | +735 | 1.81×10¹⁵ |
| 900 | 10¹⁹ | −0.463 | +658 | +596 | +613 | +625 | +633 | 6.04×10¹⁵ |
| 900 | 3×10¹⁹ | −0.378 | +564 | +501 | +518 | +530 | +538 | 1.81×10¹⁶ |
| 900 | 10²⁰ | −0.284 | +460 | +397 | +414 | +426 | +434 | 5.99×10¹⁶ |
| 900 | 3×10²⁰ | −0.197 | +366 | +302 | +319 | +332 | +340 | 1.77×10¹⁷ |
| 900 | 10²¹ | −0.097 | +264 | +196 | +212 | +228 | +237 | 5.57×10¹⁷ |

With four different tenths of the k-points left out of the fit, the mean S at 300 K and 10¹⁹ holes per cm³ is +549.0, +550.0, +550.3 and +549.8.

With electrons, which are too heavy for band transport, so that these are formal values, BoltzTraP2's sums give the following, with S in μV/K:

| T (K) | Net doping per cm³ | Fermi level into the band (eV) | S xx | S yy | S zz | Mean S | Mean S in the second model | σ/τ (S/(m s)) |
| --- | --- | --- | --- | --- | --- | --- | --- | --- |
| 300 | 10¹⁷ | −0.218 | −850 | −800 | −810 | −850 | −880 | 7.80×10¹⁴ |
| 300 | 3×10¹⁷ | −0.190 | −755 | −706 | −715 | −755 | −786 | 2.34×10¹⁵ |
| 300 | 10¹⁸ | −0.158 | −652 | −602 | −611 | −651 | −682 | 7.80×10¹⁵ |
| 300 | 3×10¹⁸ | −0.130 | −557 | −507 | −516 | −557 | −587 | 2.34×10¹⁶ |
| 300 | 10¹⁹ | −0.099 | −453 | −403 | −412 | −453 | −483 | 7.79×10¹⁶ |
| 300 | 3×10¹⁹ | −0.069 | −357 | −308 | −317 | −357 | −388 | 2.33×10¹⁷ |
| 300 | 10²⁰ | −0.035 | −251 | −202 | −213 | −251 | −281 | 7.71×10¹⁷ |
| 300 | 3×10²⁰ | +0.002 | −150 | −103 | −117 | −150 | −177 | 2.25×10¹⁸ |
| 300 | 10²¹ | +0.088 | −31 | −1 | −32 | −31 | −44 | 6.12×10¹⁸ |
| 600 | 10¹⁷ | −0.457 | −873 | −841 | −862 | −873 | −892 | 6.71×10¹⁴ |
| 600 | 3×10¹⁷ | −0.400 | −779 | −746 | −768 | −779 | −797 | 2.01×10¹⁵ |
| 600 | 10¹⁸ | −0.338 | −675 | −642 | −664 | −675 | −693 | 6.71×10¹⁵ |
| 600 | 3×10¹⁸ | −0.281 | −580 | −548 | −569 | −580 | −599 | 2.01×10¹⁶ |
| 600 | 10¹⁹ | −0.218 | −476 | −444 | −465 | −476 | −495 | 6.70×10¹⁶ |
| 600 | 3×10¹⁹ | −0.161 | −381 | −349 | −371 | −381 | −399 | 2.00×10¹⁷ |
| 600 | 10²⁰ | −0.095 | −275 | −243 | −266 | −275 | −293 | 6.60×10¹⁷ |
| 600 | 3×10²⁰ | −0.027 | −175 | −144 | −171 | −175 | −191 | 1.91×10¹⁸ |
| 600 | 10²¹ | +0.087 | −53 | −27 | −69 | −53 | −60 | 5.15×10¹⁸ |
| 900 | 10¹⁷ | −0.705 | −883 | +1183 | +754 | −881 | −894 | 5.72×10¹⁴ |
| 900 | 3×10¹⁷ | −0.621 | −790 | +398 | −294 | −789 | −800 | 1.70×10¹⁵ |
| 900 | 10¹⁸ | −0.527 | −686 | −468 | −638 | −686 | −697 | 5.67×10¹⁵ |
| 900 | 3×10¹⁸ | −0.442 | −591 | −548 | −594 | −591 | −602 | 1.70×10¹⁶ |
| 900 | 10¹⁹ | −0.348 | −487 | −466 | −496 | −487 | −498 | 5.66×10¹⁶ |
| 900 | 3×10¹⁹ | −0.262 | −392 | −373 | −401 | −392 | −403 | 1.69×10¹⁷ |
| 900 | 10²⁰ | −0.165 | −287 | −268 | −297 | −287 | −297 | 5.55×10¹⁷ |
| 900 | 3×10²⁰ | −0.067 | −187 | −170 | −201 | −187 | −196 | 1.59×10¹⁸ |
| 900 | 10²¹ | +0.076 | −66 | −58 | −96 | −66 | −68 | 4.22×10¹⁸ |

With four different tenths of the k-points left out of the fit, the mean S at 300 K and 10¹⁹ electrons per cm³ is −452.7, −452.7, −452.7 and −452.7.

### Limits

The error bar on a Seebeck coefficient from the bands alone is its largest change when a tenth of the k-points is left out of the fit. That covers the sampling alone, and not the functional or the model. Spin–orbit coupling is left out of F3-1, though heavy elements make up much of a band edge in the run that relaxed the cell, so that side's mass is uncertain. U − J is 5.1 eV on Yb f, as fixed by matching HSE06's moment in this compound. The moments were started opposed, as in the lowest of the calculated orders that fit this cell, and the cell ended with 0.0 μB. That state is kept at every temperature. Spin–orbit coupling is left out, though it's strong in the open f shell of Yb. So the moments are of spin alone, and wherever f states carry the current these values may be off by far more than their error bars. Any open shell's filling is the one in which the run settled, and wasn't compared with others. No power factor is given. Moments that heat has disordered would scatter the carriers and change their bands, which this calculation leaves out. The holes are so heavy that they may hop, and the Seebeck coefficient of a band then doesn't apply. The electrons are so heavy that they may hop, and the Seebeck coefficient of a band then doesn't apply. The bands are taken as rigid, and as they are at 0 K. Whether the crystal can be doped so far, or survives these temperatures, isn't decided here.

These Seebeck coefficients rest on bands whose density hadn't fully settled, so they're less sure than their bars.
